# Local structure and the atoms' vibrations: Si4SnPbO12, polymorph F1

The nominal charges in Si4SnPbO12 are Si +4, Sn +4, Pb +4 and O -2.

The phonons here are calculated in the learned interatomic potential that was used for the structure search.

Total scattering and X-ray absorption fine structure see distances between atoms, blurred by vibration. Neighbours tend to move together, so the blur is less than their separate motions would give. For two atoms joined by the unit vector d, the mean square relative displacement is σ² = d·U₁·d + d·U₂·d − 2⟨(d·u₁)(d·u₂)⟩, where U is an atom's own mean square displacement and the last term is summed over all the phonons with their phases.

Polymorph F1's values are those of ordering F1-1 (P-31m, 18 atoms) alone. It stands for 100% of the weight at 300 K, which is its own and that of any other orderings that weren't calculated and are assigned to it. It is periodic, so disorder among the sites isn't included.

## Polymorph F1

The phonons are the learned potential's, from a supercell of 3600 atoms and a mesh of 12×12×6 wave vectors. Distances are those of its static structure, with no thermal expansion.

### Near contacts

Each row is a set of contacts that symmetry makes equal, in the first shell of its two elements. Two elements are listed if their shortest distance is within 1.25 times the larger of their nearest-neighbour distances. A shell ends at the widest gap in their distances that begins within 1.35 times the shortest. σ² is in Å². The last column is the share of the two atoms' separate motion at 300 K that their moving together removes.

| Pair | Length (Å) | In the primitive cell | σ² at 20 K | σ² at 100 K | σ² at 200 K | σ² at 300 K | σ² at 450 K | σ² at 600 K | Correlation |
| --- | --- | --- | --- | --- | --- | --- | --- | --- | --- |
| Si–O | 1.758 | 12 | 0.0025 | 0.0025 | 0.0026 | 0.0028 | 0.0033 | 0.0039 | 49% |
| Si–O | 1.772 | 12 | 0.0025 | 0.0025 | 0.0026 | 0.0029 | 0.0034 | 0.0041 | 46% |
| Sn–O | 2.064 | 6 | 0.0021 | 0.0021 | 0.0024 | 0.0028 | 0.0035 | 0.0044 | 44% |
| Pb–O | 2.148 | 6 | 0.0021 | 0.0022 | 0.0025 | 0.0030 | 0.0039 | 0.0049 | 43% |

Where a shell is narrow, a measurement sees its thermal σ² and the static variance of its lengths added together. By kind, and split at any gap of over 0.2 Å, these are:

| Pair | Contacts in the primitive cell | Mean length (Å) | Static variance (Å²) | Thermal σ² at 20 K (Å²) | At 300 K | Range of lengths (Å) | Range of σ² at 300 K |
| --- | --- | --- | --- | --- | --- | --- | --- |
| Si–O | 24 | 1.765 | 0.0000 | 0.0025 | 0.0028 | 1.758 to 1.772 | 0.0028 to 0.0029 |
| Sn–O | 6 | 2.064 | 0.0000 | 0.0021 | 0.0028 | 2.064 to 2.064 | 0.0028 to 0.0028 |
| Pb–O | 6 | 2.148 | 0.0000 | 0.0021 | 0.0030 | 2.148 to 2.148 | 0.0030 to 0.0030 |

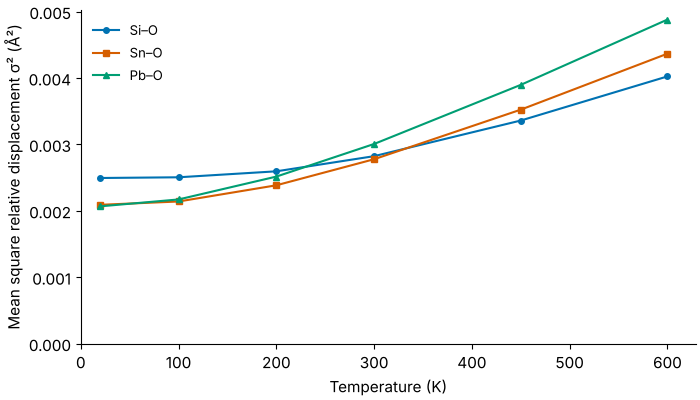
The mean σ² of each kind of near contact in F1. A stiff bond has a small value that rises slowly.

### Pair distribution

Every pair within 13.5 Å adds a Gaussian of variance σ² at its distance. With ρᵢⱼ(r) the pairs of two elements per Å and per atom, each counted from both of its atoms, ρ the atoms per Å³ and w an element's weight, G(r) = Σ wᵢ·wⱼ·ρᵢⱼ(r)/(⟨w⟩²·r) − 4πr·ρ. Here ρ = 1/9.158. For X-rays w is taken as the atomic number, and for neutrons it is the natural element's scattering length in pymatgen's table. At 300 K, in 1/Å²:

| r (Å) | X-rays | neutrons |
| --- | --- | --- |
| 1.20 | −1.65 | −1.65 |
| 1.30 | −1.78 | −1.78 |
| 1.40 | −1.92 | −1.92 |
| 1.50 | −2.06 | −2.06 |
| 1.60 | −2.15 | −2.12 |
| 1.70 | 0.20 | 1.90 |
| 1.80 | 1.52 | 4.20 |
| 1.90 | −2.38 | −2.26 |
| 2.00 | −0.63 | −1.27 |
| 2.10 | 4.32 | 1.95 |
| 2.20 | 0.96 | 0.04 |
| 2.30 | −2.50 | −0.89 |
| 2.40 | −3.08 | −2.40 |
| 2.50 | −1.89 | 2.88 |
| 2.60 | −1.11 | 5.10 |
| 2.70 | −1.73 | −0.55 |
| 2.80 | −3.28 | −1.91 |
| 2.90 | −3.10 | −0.41 |
| 3.00 | −3.05 | −0.60 |
| 3.10 | −1.53 | −0.94 |
| 3.20 | 0.59 | −0.31 |
| 3.30 | −0.43 | 0.15 |
| 3.40 | 5.38 | 0.10 |
| 3.50 | 14.72 | 3.66 |
| 3.60 | 2.44 | 0.36 |
| 3.70 | −2.12 | −1.59 |
| 3.80 | −3.56 | −1.51 |
| 3.90 | −4.38 | −2.43 |
| 4.00 | −4.64 | −3.53 |
| 4.10 | −3.16 | −1.68 |
| 4.20 | 1.40 | 0.37 |
| 4.30 | 6.39 | 4.13 |
| 4.40 | 5.17 | 1.63 |
| 4.50 | −1.13 | 0.32 |
| 4.60 | 10.07 | 5.06 |
| 4.70 | 8.80 | 3.91 |
| 4.80 | −3.80 | −1.19 |
| 4.90 | −5.96 | −3.86 |
| 5.00 | −5.21 | −2.35 |
| 5.10 | −0.60 | 2.17 |
| 5.20 | 0.98 | 3.01 |
| 5.30 | −3.74 | −1.37 |
| 5.40 | −4.57 | −1.79 |
| 5.50 | −4.17 | −0.28 |
| 5.60 | −5.11 | −2.58 |
| 5.70 | −1.60 | −1.72 |
| 5.80 | 9.52 | 1.10 |
| 5.90 | 1.71 | −1.19 |
| 6.00 | −6.05 | −4.24 |
| 6.10 | −6.93 | −4.50 |
| 6.20 | −5.34 | −1.65 |
| 6.30 | 1.83 | 1.08 |
| 6.40 | 22.62 | 6.11 |
| 6.50 | 8.03 | 4.35 |
| 6.60 | −2.66 | −0.58 |
| 6.70 | −2.72 | −0.46 |
| 6.80 | −1.86 | 1.83 |
| 6.90 | −1.09 | 4.17 |
| 7.00 | 1.95 | 7.21 |
| 7.10 | 3.94 | 4.82 |
| 7.20 | −2.86 | −3.45 |
| 7.30 | −3.66 | −3.99 |
| 7.40 | 8.21 | −0.19 |
| 7.50 | 2.32 | −1.74 |
| 7.60 | −5.94 | −3.69 |
| 7.70 | −5.08 | −3.84 |
| 7.80 | −6.28 | −4.87 |
| 7.90 | −5.95 | −4.27 |
| 8.00 | 3.75 | 1.29 |

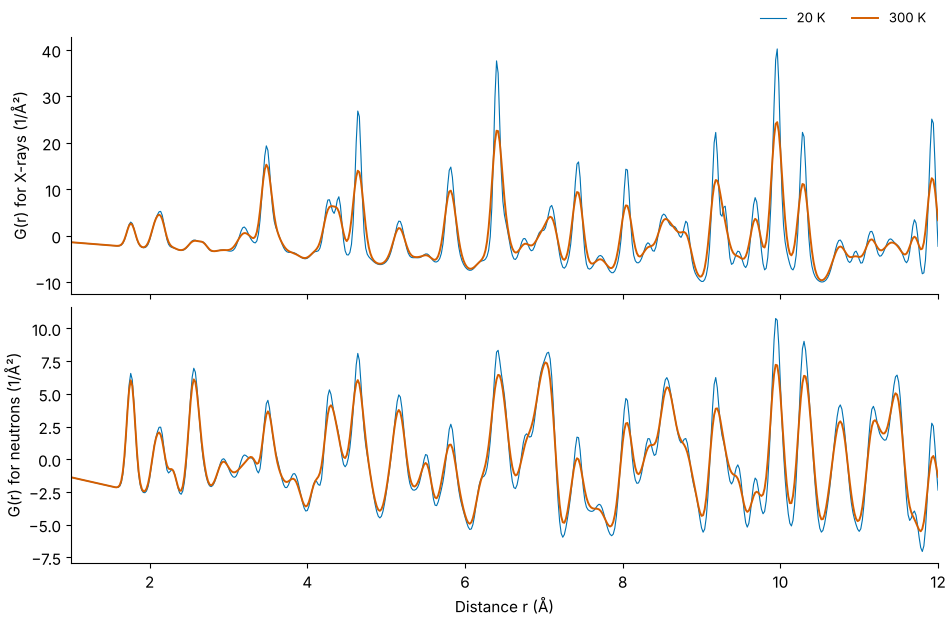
The reduced pair distribution function of F1 at 20 and 300 K, weighted for X-rays and for neutrons. The peaks' widths come from harmonic vibration alone, with no instrument's blur.

### Kinetic energies and isotopes

An atom's kinetic energy K is half of its share of every mode's energy, and its mean force constant is its mass times its mean square angular frequency. K exceeds the classical 3kT/2 by an amount that, when hot, goes as the force constant over the mass, so among one element's sites the stiffest draws the heavy isotopes most. Modes too soft to count elsewhere are given their classical energy here. For a nominal isotope one unit heavier than the element's mean mass m, whether or not it has one, ln β = (K/kT − 3/2)/(m + 1), to first order in the mass. For the first site below at 300 K that is (62.282/25.852 − 1.5)/(16.00 + 1) = 53.48×10⁻³. Between two phases at equilibrium the difference of their 1000 ln β is the vibrational part of the fractionation, per thousand. In the heaviest elements the nucleus's size matters more.

| Element | Atoms | Nearest neighbour (Å) | K at 20 K (meV) | K at 300 K | K at 600 K | Force constant (N/m) | 1000 ln β at 300 K | At 600 K |
| --- | --- | --- | --- | --- | --- | --- | --- | --- |
| O | 6 | 1.772 | 53.677 | 62.282 | 90.720 | 349 | 53.48 | 14.98 |
| O | 6 | 1.758 | 53.433 | 62.198 | 90.683 | 349 | 53.29 | 14.94 |
| Si | 4 | 1.758 | 49.516 | 59.508 | 89.086 | 536 | 27.57 | 7.67 |
| Sn | 1 | 2.064 | 20.072 | 42.877 | 79.701 | 411 | 1.32 | 0.35 |
| Pb | 1 | 2.148 | 13.687 | 40.837 | 78.626 | 357 | 0.38 | 0.10 |

## Limits

The motion is harmonic, so the peaks are symmetric. These values have no error bar of their own. With the force constants interpolated between the supercell's own wave vectors, F1 has imaginary modes down to 0.19i THz, which are left out of any sum that meets them. At q = (0, 0, −1/9) in the conventional cell's reciprocal axes, interpolation gives 0.19i THz, and a supercell that holds that wave vector gives 0.61 THz. So that mode is an artefact of the interpolation. No separate long-range electric term is added to the phonons, so the splitting of longitudinal from transverse optical modes is missing at Γ and rough near it.
